# Piezoelectricity, polarisation and second harmonics: MgHg2B12O21, polymorph F1

The nominal charges in MgHg2B12O21 are Mg +2, Hg +2, B +3 and O -2.

The state of this polymorph that was run is F1-1.

## Strained cells

The point group 1 has no inversion centre, so a strain can polarise the crystal. The relaxed cell was strained in each of the six ways, in both senses, with the atoms held at their fractional places. Each cell gave its polarisation as a Berry phase, its stress and its forces, in r²SCAN+rVV10 in our DFT code, on a mesh of 5×4×4 k-points. Shears are engineering strains, and a positive stress is a tension. The phases are along the cell's three vectors, in cycles, and only their changes mean anything. For each cell our DFT code printed the axis, the mesh, and the electronic, ionic and total phases, and returned the stress in GPa, as xx, yy, zz, yz, xz and xy, and the forces in eV/Å:

```
strain xx +1%
b1 5×4×4 0.44424155 99.44245973 99.88670128
b2 5×4×4 -0.08868075 92.87412173 92.78544097
b3 5×4×4 -0.01060790 102.81473311 102.80412522
stress 3.1242 1.2065 1.1941 0.2268 0.2719 0.0350
B1 0.01642 0.16429 0.11509
B2 -0.07978 0.03842 0.02326
B3 -0.03400 -0.03429 0.03537
B4 -0.03482 0.00485 0.00866
B5 -0.04588 0.04387 -0.10479
B6 -0.04737 0.11562 0.09429
B7 -0.11959 0.08659 -0.11632
B8 -0.00667 0.04287 0.08072
B9 0.05175 0.06625 0.00730
B10 0.00142 -0.14634 0.03751
B11 -0.11284 -0.06753 0.09795
B12 0.03600 0.13169 -0.01481
O1 -0.15012 -0.05222 -0.07755
O2 -0.30151 -0.06024 -0.08610
O3 -0.10966 0.02552 -0.13893
O4 0.35953 0.04952 -0.06546
O5 0.08319 -0.09475 0.02140
O6 -0.03043 0.13054 -0.07384
O7 -0.01891 -0.11637 0.08712
O8 0.16206 0.01323 -0.01652
O9 -0.10930 -0.09425 -0.01795
O10 0.27355 -0.12450 0.06226
O11 -0.15753 0.04980 0.07520
O12 -0.10347 -0.01285 -0.06758
O13 0.24132 -0.04751 0.05093
O14 0.20404 0.02423 -0.06390
O15 -0.20681 -0.08266 -0.01517
O16 0.00048 0.01813 0.00492
O17 0.05196 -0.04960 0.09472
O18 0.17120 -0.07652 0.04903
O19 -0.04376 -0.06250 0.04973
O20 0.18791 0.05648 -0.11842
O21 -0.03272 0.05991 0.06530
Mg1 -0.06984 0.00799 0.00276
Hg1 0.01835 -0.02538 -0.05126
Hg2 -0.04416 0.01780 -0.03497

strain xx -1%
b1 5×4×4 0.43660439 99.44245973 99.87906412
b2 5×4×4 -0.07448146 92.87412173 92.79964027
b3 5×4×4 -0.00542818 102.81473311 102.80930494
stress -3.2813 -1.2639 -1.2712 -0.2419 -0.2827 -0.0309
B1 -0.02916 -0.18442 -0.12420
B2 0.09946 -0.04455 -0.03680
B3 0.04350 0.03931 -0.03652
B4 0.03785 -0.00754 -0.00646
B5 0.04381 -0.04897 0.10801
B6 0.06465 -0.12896 -0.09551
B7 0.12446 -0.08916 0.12396
B8 0.01298 -0.04653 -0.08810
B9 -0.05417 -0.07077 -0.00786
B10 0.00174 0.15842 -0.04287
B11 0.11907 0.06762 -0.10657
B12 -0.03736 -0.14791 0.01692
O1 0.16216 0.05860 0.08023
O2 0.32768 0.06562 0.09816
O3 0.10300 -0.02885 0.14065
O4 -0.39047 -0.05060 0.07684
O5 -0.08998 0.10364 -0.02489
O6 0.03297 -0.13675 0.07626
O7 0.02490 0.12515 -0.09115
O8 -0.17696 -0.01131 0.02590
O9 0.11609 0.10360 0.01917
O10 -0.29147 0.13738 -0.06190
O11 0.16017 -0.05181 -0.07837
O12 0.10736 0.01453 0.07265
O13 -0.25347 0.05406 -0.05659
O14 -0.21923 -0.03042 0.06878
O15 0.21319 0.08781 0.01460
O16 0.00153 -0.01822 -0.00398
O17 -0.05263 0.05155 -0.09679
O18 -0.18589 0.08587 -0.05832
O19 0.04272 0.06802 -0.05495
O20 -0.19713 -0.06257 0.12703
O21 0.01862 -0.06214 -0.06809
Mg1 0.08236 -0.00639 0.00342
Hg1 -0.01913 0.02671 0.04894
Hg2 0.05680 -0.01995 0.03834

strain yy +1%
b1 5×4×4 0.43458891 99.44245973 99.87704864
b2 5×4×4 -0.07911953 92.87412173 92.79500220
b3 5×4×4 -0.00825857 102.81473311 102.80647455
stress 1.1997 4.4173 1.0039 -0.0903 -0.0158 0.1815
B1 -0.14273 -0.18282 -0.08927
B2 0.07842 0.05779 -0.03731
B3 0.03443 -0.10985 -0.00973
B4 -0.03132 0.02656 -0.02475
B5 0.11402 -0.00355 0.16898
B6 -0.02376 -0.08740 -0.13057
B7 0.18619 0.00382 0.16322
B8 0.07887 0.05505 -0.03544
B9 0.02751 -0.24118 0.10566
B10 0.08012 0.17612 -0.08326
B11 0.14012 0.16417 -0.13598
B12 -0.00946 -0.24481 0.04126
O1 -0.06569 0.07162 -0.17815
O2 -0.02254 -0.17354 0.01994
O3 0.01693 0.01348 0.00306
O4 0.01505 0.05271 -0.00203
O5 -0.03266 -0.27232 0.02730
O6 -0.08799 0.26938 -0.01734
O7 -0.10115 -0.18126 -0.00668
O8 -0.05285 0.23732 0.09518
O9 -0.18116 0.10529 0.18818
O10 0.05885 0.00584 0.11838
O11 -0.11817 -0.25928 0.14445
O12 0.03557 0.36134 -0.10937
O13 0.10553 0.36121 -0.07161
O14 0.00407 -0.44311 0.09188
O15 -0.07269 0.05823 -0.13388
O16 -0.00274 0.25628 -0.12754
O17 -0.13915 -0.34513 -0.02719
O18 0.00623 0.14490 -0.08669
O19 -0.01662 -0.16344 0.02525
O20 0.05579 0.09027 0.02031
O21 0.01357 0.14752 0.14221
Mg1 0.03315 -0.02711 -0.00373
Hg1 0.02125 0.02572 -0.04810
Hg2 -0.00497 0.05024 0.00332

strain yy -1%
b1 5×4×4 0.44622037 99.44245973 99.88868010
b2 5×4×4 -0.08396288 92.87412173 92.79015884
b3 5×4×4 -0.00773503 102.81473311 102.80699809
stress -1.2709 -4.6679 -1.0760 0.1068 0.0152 -0.1924
B1 0.14559 0.20126 0.10301
B2 -0.08957 -0.06261 0.03464
B3 -0.03941 0.11523 0.01898
B4 0.03266 -0.02019 0.01915
B5 -0.12968 0.00084 -0.18490
B6 0.02756 0.09072 0.14104
B7 -0.20445 -0.00419 -0.17800
B8 -0.09461 -0.04447 0.03126
B9 -0.02514 0.27309 -0.11760
B10 -0.09124 -0.20295 0.09416
B11 -0.15603 -0.18701 0.15203
B12 0.01146 0.27562 -0.04996
O1 0.06817 -0.07692 0.19199
O2 0.02270 0.17819 -0.02460
O3 -0.01363 -0.01682 -0.00991
O4 -0.01543 -0.06120 -0.00315
O5 0.03481 0.27676 -0.02686
O6 0.09809 -0.27646 0.01440
O7 0.11066 0.18743 0.00822
O8 0.06224 -0.25214 -0.10182
O9 0.19851 -0.11425 -0.20664
O10 -0.06402 -0.00393 -0.12133
O11 0.13062 0.28672 -0.15966
O12 -0.03535 -0.40103 0.12385
O13 -0.11488 -0.39649 0.08162
O14 -0.00111 0.48250 -0.10557
O15 0.07801 -0.06178 0.14472
O16 0.00826 -0.26401 0.14530
O17 0.15521 0.36798 0.03352
O18 -0.00375 -0.16575 0.09454
O19 0.01673 0.16281 -0.02627
O20 -0.05692 -0.08419 -0.02194
O21 -0.01597 -0.15188 -0.15009
Mg1 -0.03654 0.03167 0.00955
Hg1 -0.02272 -0.02905 0.04386
Hg2 0.00921 -0.05342 0.00241

strain zz +1%
b1 5×4×4 0.44153290 99.44245973 99.88399263
b2 5×4×4 -0.07735655 92.87412173 92.79676517
b3 5×4×4 -0.00536898 102.81473311 102.80936413
stress 1.2008 1.0181 2.0509 0.0951 0.3376 -0.0403
B1 0.08175 -0.02529 0.04103
B2 0.02795 -0.07826 -0.10091
B3 -0.03256 0.02397 0.01226
B4 0.04972 -0.02334 -0.02925
B5 -0.07847 -0.10276 -0.03327
B6 0.17099 -0.03701 0.12602
B7 -0.08033 -0.05050 -0.02557
B8 -0.04801 -0.00872 0.04665
B9 -0.06340 0.06561 -0.12487
B10 -0.01964 0.00483 0.03864
B11 -0.07934 -0.03642 0.05911
B12 -0.02719 0.03725 -0.02860
O1 0.03189 0.03139 -0.18457
O2 -0.01353 -0.11791 0.15916
O3 -0.22774 -0.07266 -0.25918
O4 0.02495 0.01034 -0.04811
O5 0.01583 -0.05876 -0.02841
O6 0.12556 0.02362 -0.12338
O7 0.12739 -0.03438 0.14318
O8 0.00737 -0.00379 -0.05291
O9 -0.01901 0.04816 0.04198
O10 0.00105 0.14863 0.17792
O11 -0.06889 0.00223 0.09810
O12 -0.06650 -0.04652 -0.14709
O13 0.03244 0.01658 -0.00247
O14 0.04275 -0.00163 -0.08616
O15 -0.09941 0.12264 -0.19923
O16 -0.04898 0.04139 0.08776
O17 0.14199 -0.03527 0.18891
O18 -0.00535 0.04848 -0.05499
O19 0.09867 -0.11599 0.09119
O20 0.00841 0.08088 0.14730
O21 -0.08995 0.14182 0.11392
Mg1 0.02198 0.04150 0.04978
Hg1 0.01565 -0.02578 -0.03817
Hg2 0.04198 -0.01427 -0.05582

strain zz -1%
b1 5×4×4 0.43930053 99.44245973 99.88176026
b2 5×4×4 -0.08569617 92.87412173 92.78842555
b3 5×4×4 -0.01060716 102.81473311 102.80412596
stress -1.2642 -1.0610 -2.1372 -0.1043 -0.3590 0.0486
B1 -0.08980 0.02388 -0.03983
B2 -0.03362 0.08333 0.10354
B3 0.03421 -0.02897 -0.00627
B4 -0.05680 0.03021 0.03396
B5 0.08188 0.10676 0.03334
B6 -0.17855 0.03808 -0.13110
B7 0.08280 0.05248 0.02559
B8 0.05203 0.01580 -0.03422
B9 0.07333 -0.07205 0.13741
B10 0.01949 -0.00455 -0.03974
B11 0.08364 0.03540 -0.06285
B12 0.02999 -0.04332 0.03037
O1 -0.03263 -0.03364 0.18619
O2 0.01230 0.12401 -0.16745
O3 0.24744 0.07496 0.26208
O4 -0.02568 -0.01133 0.05042
O5 -0.01683 0.06267 0.02879
O6 -0.13056 -0.02254 0.12382
O7 -0.13223 0.03745 -0.14770
O8 -0.00921 0.00681 0.06000
O9 0.02242 -0.04787 -0.04453
O10 -0.00183 -0.15693 -0.18002
O11 0.06891 -0.00125 -0.09973
O12 0.06966 0.04912 0.15269
O13 -0.03269 -0.01719 0.00241
O14 -0.04429 -0.00025 0.08682
O15 0.10114 -0.13254 0.20457
O16 0.05027 -0.04565 -0.10570
O17 -0.14968 0.03660 -0.19336
O18 0.00756 -0.05354 0.05475
O19 -0.10766 0.12585 -0.09923
O20 -0.00136 -0.08555 -0.15838
O21 0.09387 -0.14733 -0.11218
Mg1 -0.02616 -0.04471 -0.05248
Hg1 -0.01640 0.02905 0.03231
Hg2 -0.04496 0.01680 0.06564

strain yz +2%
b1 5×4×4 0.42706169 99.44245973 99.86952142
b2 5×4×4 -0.07908591 92.87412173 92.79503581
b3 5×4×4 -0.00362627 102.81473311 102.81110685
stress 0.4369 -0.2669 0.1612 2.5111 -0.0344 0.0956
B1 -0.07631 -0.23542 -0.10910
B2 0.08095 -0.12990 -0.11053
B3 0.15769 -0.04090 0.01681
B4 0.14945 0.02964 -0.03938
B5 -0.06421 0.31353 -0.29589
B6 0.18540 -0.17991 -0.02114
B7 0.03182 0.28166 -0.08204
B8 -0.07333 0.08274 -0.02688
B9 0.20297 0.24265 0.14132
B10 0.11884 -0.21290 -0.01049
B11 0.10244 -0.26346 -0.07671
B12 0.19442 0.18070 0.07428
O1 -0.15437 -0.43784 0.06645
O2 -0.07887 0.08676 -0.26324
O3 -0.06672 -0.09212 -0.19543
O4 0.04568 0.07627 -0.01789
O5 -0.28494 0.02540 -0.21306
O6 -0.19002 -0.07767 0.12983
O7 -0.14681 0.02652 -0.12293
O8 -0.10887 0.14267 0.01385
O9 0.04292 0.46828 0.13606
O10 -0.07308 0.25567 0.27894
O11 0.05930 0.42488 0.03567
O12 0.03310 -0.44160 -0.04795
O13 0.04788 -0.17086 0.07127
O14 0.10295 0.14666 -0.02396
O15 0.03262 -0.43136 0.28192
O16 0.11882 -0.21503 0.22555
O17 -0.08937 0.06279 -0.11684
O18 0.04863 -0.25153 0.08363
O19 -0.17074 0.07349 -0.32205
O20 -0.13252 0.06038 0.20092
O21 -0.10188 0.31700 0.28500
Mg1 -0.03271 0.03383 0.11022
Hg1 0.04432 -0.12735 -0.05566
Hg2 0.04455 -0.02358 -0.00059

strain yz -2%
b1 5×4×4 0.45376647 99.44245973 99.89622620
b2 5×4×4 -0.08411676 92.87412173 92.79000497
b3 5×4×4 -0.01230579 102.81473311 102.80242733
stress -0.5000 0.1262 -0.2374 -2.5234 0.0204 -0.0889
B1 0.06932 0.25520 0.11463
B2 -0.10156 0.13875 0.12930
B3 -0.15950 0.03027 -0.00175
B4 -0.15046 -0.01896 0.02823
B5 0.05717 -0.28257 0.26909
B6 -0.18948 0.20676 0.04537
B7 -0.04471 -0.26444 0.06830
B8 0.07092 -0.06228 0.02551
B9 -0.19937 -0.23719 -0.13251
B10 -0.12389 0.20469 0.00814
B11 -0.10922 0.25946 0.07682
B12 -0.19103 -0.18181 -0.06842
O1 0.16182 0.43140 -0.04367
O2 0.08366 -0.06940 0.24292
O3 0.07506 0.08899 0.18959
O4 -0.04348 -0.09141 0.01332
O5 0.28095 -0.01306 0.21227
O6 0.18312 0.07650 -0.12871
O7 0.14609 -0.02434 0.11954
O8 0.11755 -0.14728 -0.01632
O9 -0.04044 -0.49085 -0.14052
O10 0.07965 -0.28260 -0.30510
O11 -0.04749 -0.42611 -0.04503
O12 -0.02156 0.44083 0.06261
O13 -0.05161 0.16136 -0.07056
O14 -0.10124 -0.14159 0.02818
O15 -0.02513 0.39650 -0.25139
O16 -0.11059 0.19924 -0.21729
O17 0.09300 -0.05826 0.11921
O18 -0.04407 0.23723 -0.07877
O19 0.16258 -0.05110 0.31403
O20 0.13184 -0.06851 -0.21422
O21 0.11296 -0.34305 -0.30942
Mg1 0.02885 -0.03399 -0.10886
Hg1 -0.04976 0.13998 0.05645
Hg2 -0.04993 0.02172 0.00896

strain xz +2%
b1 5×4×4 0.43742902 99.44245973 99.87988875
b2 5×4×4 -0.09007156 92.87412173 92.78405016
b3 5×4×4 -0.00861035 102.81473311 102.80612276
stress 0.4832 -0.0570 0.6455 -0.0306 2.6948 0.3530
B1 0.24984 -0.02410 0.11849
B2 0.06372 0.10127 0.08492
B3 0.06044 0.14122 -0.01060
B4 -0.03385 0.16356 0.10120
B5 -0.18317 -0.03143 -0.19149
B6 0.13090 0.15637 0.28621
B7 -0.18792 0.00435 -0.14185
B8 0.13955 -0.06975 -0.07818
B9 0.01760 0.20963 -0.12407
B10 0.07866 0.14329 -0.05945
B11 0.20790 0.11325 -0.17052
B12 -0.04281 0.14216 -0.07120
O1 -0.18251 -0.16970 0.05819
O2 -0.14307 -0.11544 -0.08137
O3 -0.34717 -0.05668 -0.44676
O4 -0.25694 0.06843 0.08200
O5 0.05720 -0.18185 0.01875
O6 -0.21437 -0.10438 0.22452
O7 0.17931 -0.07945 0.25127
O8 -0.03508 -0.08000 0.04626
O9 -0.00555 0.00828 -0.02659
O10 0.17647 -0.03987 0.05569
O11 0.19476 0.00083 -0.16820
O12 -0.19030 -0.03628 -0.15361
O13 0.08140 -0.04500 0.10122
O14 -0.13795 -0.01522 0.13389
O15 -0.03833 0.04153 -0.21922
O16 0.01760 0.03989 -0.08319
O17 0.20472 -0.03478 0.26748
O18 0.12107 0.05656 0.00497
O19 0.10774 -0.11224 0.15271
O20 -0.17771 -0.12276 0.02936
O21 0.13097 -0.10623 -0.20224
Mg1 -0.00091 -0.04220 0.08299
Hg1 -0.06320 0.06702 0.04278
Hg2 0.02099 0.00982 0.08558

strain xz -2%
b1 5×4×4 0.44350132 99.44245973 99.88596105
b2 5×4×4 -0.07299177 92.87412173 92.80112996
b3 5×4×4 -0.00731690 102.81473311 102.80741622
stress -0.6261 0.0046 -0.7476 0.0238 -2.7197 -0.3554
B1 -0.27427 0.01376 -0.12710
B2 -0.06105 -0.10587 -0.09058
B3 -0.05137 -0.14264 0.00371
B4 0.02209 -0.15945 -0.09073
B5 0.20567 0.03506 0.21814
B6 -0.15139 -0.16296 -0.31383
B7 0.21877 -0.00702 0.16674
B8 -0.11924 0.07210 0.07310
B9 -0.01706 -0.22832 0.14139
B10 -0.06341 -0.13039 0.04697
B11 -0.18092 -0.10547 0.14808
B12 0.05507 -0.16079 0.08301
O1 0.18509 0.16974 -0.04866
O2 0.15963 0.12807 0.07427
O3 0.38245 0.05937 0.46990
O4 0.24985 -0.06061 -0.07198
O5 -0.06566 0.20136 -0.01797
O6 0.19234 0.09770 -0.19864
O7 -0.20306 0.08619 -0.28073
O8 0.02364 0.07781 -0.03752
O9 0.00913 -0.00597 0.02755
O10 -0.17669 0.03907 -0.05321
O11 -0.18723 -0.00318 0.16605
O12 0.20165 0.04027 0.16182
O13 -0.09119 0.04998 -0.10865
O14 0.12118 0.01066 -0.12641
O15 0.03832 -0.04379 0.22466
O16 -0.01850 -0.04344 0.07511
O17 -0.22663 0.03602 -0.29591
O18 -0.12363 -0.05690 -0.00924
O19 -0.11841 0.12620 -0.16801
O20 0.16696 0.11244 -0.03752
O21 -0.12594 0.09664 0.19573
Mg1 -0.00665 0.04130 -0.07713
Hg1 0.05992 -0.06517 -0.04447
Hg2 -0.02947 -0.01169 -0.07799

strain xy +2%
b1 5×4×4 0.42553458 99.44245973 99.86799431
b2 5×4×4 -0.09457512 92.87412173 92.77954661
b3 5×4×4 -0.01782147 102.81473311 102.79691165
stress 0.0121 0.3095 -0.1224 0.0835 0.3478 2.9623
B1 0.37799 -0.31215 -0.03819
B2 0.04601 0.20101 0.12748
B3 -0.12084 0.06715 0.12497
B4 0.00631 -0.08853 0.13961
B5 0.10403 0.26154 -0.05117
B6 0.21454 -0.04433 0.13034
B7 0.15521 0.32718 0.02946
B8 0.13693 0.20931 -0.12167
B9 0.14068 0.01729 0.20695
B10 -0.25991 0.28203 0.11480
B11 -0.13778 0.28130 0.09663
B12 0.29270 0.01839 0.15789
O1 -0.05998 -0.10186 -0.11949
O2 -0.17606 -0.09757 -0.11653
O3 0.02598 -0.02328 -0.08510
O4 0.04338 0.09033 0.04305
O5 -0.36146 -0.06508 -0.27683
O6 0.40536 -0.17553 -0.19412
O7 -0.28072 -0.17674 -0.14252
O8 0.05053 -0.06564 -0.10467
O9 -0.16706 -0.40671 -0.01111
O10 -0.25898 0.24412 0.01439
O11 0.07112 -0.40591 0.08210
O12 0.03189 -0.09168 0.06089
O13 -0.06688 0.39292 0.00163
O14 -0.05933 0.09793 0.08804
O15 -0.18508 -0.32952 0.12802
O16 0.14122 0.00653 0.14731
O17 -0.16496 -0.20367 -0.12269
O18 -0.12511 0.03397 0.05627
O19 -0.17596 -0.01266 -0.14941
O20 0.22070 0.07580 -0.14413
O21 0.13582 -0.09069 -0.17094
Mg1 -0.00733 0.04708 -0.00414
Hg1 -0.03704 0.03717 0.05819
Hg2 0.04409 0.00058 0.04468

strain xy -2%
b1 5×4×4 0.45556901 99.44245973 99.89802874
b2 5×4×4 -0.06837006 92.87412173 92.80575167
b3 5×4×4 0.00179037 102.81473311 102.81652348
stress -0.1197 -0.4378 0.0550 -0.1009 -0.3610 -2.9646
B1 -0.35743 0.28372 0.03348
B2 -0.06707 -0.22232 -0.13719
B3 0.11350 -0.05392 -0.11966
B4 0.00160 0.08182 -0.14132
B5 -0.12716 -0.29581 0.04506
B6 -0.18580 0.03343 -0.12131
B7 -0.17289 -0.35037 -0.04227
B8 -0.15894 -0.22195 0.11570
B9 -0.14957 -0.02775 -0.21046
B10 0.23979 -0.25685 -0.10793
B11 0.13220 -0.26955 -0.08963
B12 -0.30874 -0.04633 -0.15922
O1 0.07675 0.10377 0.13412
O2 0.18247 0.10783 0.11860
O3 -0.02298 0.02243 0.08044
O4 -0.04582 -0.08840 -0.03867
O5 0.36557 0.09162 0.27834
O6 -0.38811 0.14680 0.18973
O7 0.30391 0.20199 0.14767
O8 -0.05408 0.05963 0.09768
O9 0.19382 0.43574 0.01080
O10 0.23145 -0.22220 -0.01460
O11 -0.05869 0.39361 -0.09312
O12 -0.02398 0.09904 -0.05297
O13 0.04770 -0.38693 -0.00573
O14 0.04827 -0.09692 -0.09174
O15 0.20872 0.35064 -0.12408
O16 -0.13844 -0.01174 -0.14436
O17 0.18092 0.22892 0.13308
O18 0.11207 -0.03289 -0.05392
O19 0.18573 0.01929 0.14771
O20 -0.22099 -0.08229 0.14787
O21 -0.13563 0.08498 0.16212
Mg1 0.00145 -0.04021 0.00813
Hg1 0.03653 -0.03485 -0.06073
Hg2 -0.04611 -0.00388 -0.04170
```

A change of one cycle is a polarisation of one electron's charge times that vector over the volume. For the strain xx the phases change by 0.00764, -0.01420, -0.00518 over 2%. Multiplying by the unstrained vectors, dividing by 380.56 Å³ and by the strain, and taking 1 e/Å² as 16.022 C/m² gives 0.136, -0.199, -0.089 C/m² along x, y and z. Here and below a 3×6 matrix has the polarisation along x, y and z as rows and the strains xx, yy, zz, yz, xz and xy as columns. With the atoms held, and averaged over the symmetry, the piezoelectric tensor e in C/m² is:

```
 0.136  -0.152  -0.002  -0.174  -0.014  -0.134
-0.199   0.087   0.099   0.007  -0.140  -0.142
-0.089  -0.009   0.090   0.075  -0.011  -0.169
```

Real atoms don't stay put. The strain's forces on them, Λ, shift them by Φ⁻¹Λ, where Φ is the force constants, and the Born charges turn those shifts into a polarisation. The shifts, in Å for a strain of 1, are the following for one atom of each site, along x, y and z:

| Site | xx | yy | zz | yz | xz | xy |
| --- | --- | --- | --- | --- | --- | --- |
| B1 | -1.06 0.04 0.93 | -2.27 -0.64 1.64 | 0.17 0.36 1.61 | -1.34 1.44 0.04 | 1.80 -1.45 -0.16 | 0.12 -2.44 -0.41 |
| B2 | 0.84 0.65 -0.82 | 0.38 1.88 -0.46 | -0.31 0.56 -1.54 | 0.13 -0.61 0.42 | -1.70 0.35 -0.08 | 1.08 1.03 -0.52 |
| B3 | -0.35 -0.42 0.37 | -0.29 -1.02 0.07 | 0.27 -0.26 1.32 | 0.04 0.45 -0.72 | 1.31 -0.11 0.23 | 0.06 0.06 0.20 |
| B4 | 1.68 -0.18 -0.28 | 0.40 0.82 -1.00 | 0.57 0.05 -0.88 | 0.84 -1.20 0.09 | -1.35 0.65 0.45 | -0.33 1.29 0.92 |
| B5 | -2.02 0.04 0.51 | -1.73 -0.88 1.29 | -0.92 -0.01 1.06 | -1.21 1.30 -0.43 | 0.75 -0.63 -1.02 | -0.34 -1.51 0.02 |
| B6 | -0.26 0.87 0.02 | -0.06 0.82 0.20 | -0.11 0.67 -0.17 | -0.22 0.62 1.60 | 0.92 -0.49 -1.14 | 0.07 -1.34 -0.46 |
| B7 | -1.86 0.36 0.94 | 0.09 -1.44 -0.03 | -0.19 -0.47 1.06 | 0.29 -0.32 -0.43 | -1.39 0.66 1.13 | -0.39 0.09 -0.17 |
| B8 | -0.50 -0.38 0.64 | 0.26 0.16 0.34 | -1.09 -0.38 0.20 | 0.00 0.50 0.00 | 1.10 -0.80 -0.88 | -0.50 -0.82 -0.32 |
| B9 | 2.07 -0.26 -1.81 | 0.78 -0.38 -0.94 | 1.24 0.19 -0.76 | 0.28 -0.70 -0.57 | 0.26 0.75 -0.10 | -0.52 1.20 0.21 |
| B10 | 1.97 -0.79 0.91 | 0.66 -0.27 0.23 | 0.57 -0.21 0.59 | 0.47 -0.46 -0.17 | 0.21 0.33 0.64 | -0.05 1.41 0.65 |
| B11 | -0.26 -0.46 -0.43 | 0.63 0.47 -0.03 | -0.50 -0.51 -0.02 | -0.19 0.44 -1.12 | 1.27 -0.14 0.63 | 0.05 -0.22 0.75 |
| B12 | -0.58 0.46 0.36 | 0.67 -0.86 -1.27 | 0.74 0.06 -0.64 | 0.17 -1.13 -0.14 | -1.18 0.70 0.97 | -0.21 0.57 -0.07 |
| O1 | 0.41 0.26 -0.68 | -0.60 2.09 -0.82 | 0.16 0.04 -1.83 | 0.56 -1.50 0.60 | -2.41 0.46 0.09 | 0.52 0.59 -0.07 |
| O2 | -1.98 -0.66 1.06 | -1.39 -2.12 0.48 | -0.25 -0.73 2.50 | -0.63 0.84 -1.10 | 1.37 -1.33 -0.22 | 0.03 -1.70 -1.50 |
| O3 | -0.28 1.67 -0.58 | 0.65 1.50 -0.33 | -0.71 -0.11 -0.40 | 0.24 -0.73 1.25 | 0.00 0.70 -1.40 | 0.68 0.13 -1.38 |
| O4 | 1.73 1.40 -1.58 | 0.26 1.50 -0.60 | -0.27 1.06 -1.70 | 0.16 0.01 0.13 | -2.17 0.36 -0.22 | 1.01 0.74 -0.50 |
| O5 | 1.08 -0.04 -1.45 | 0.92 -1.08 -1.32 | 1.60 0.05 -1.31 | -0.32 -0.92 -0.11 | 0.22 0.51 -0.37 | 0.20 0.73 -1.32 |
| O6 | 0.30 -0.83 -1.06 | 0.55 0.67 -0.06 | -0.30 -0.59 -0.65 | 0.05 -0.31 -0.80 | 0.04 0.05 0.30 | 0.09 0.58 0.72 |
| O7 | -2.33 0.81 2.29 | 0.87 -1.93 -1.03 | 0.37 -0.33 1.16 | -0.25 -0.83 -0.11 | -2.06 0.81 2.63 | -0.38 0.18 -0.40 |
| O8 | 0.61 -0.33 0.66 | 0.76 1.12 0.53 | -1.24 -0.57 -0.62 | -0.94 0.69 -1.77 | 1.79 -0.22 1.24 | -0.57 -0.59 -0.13 |
| O9 | -2.48 -0.12 1.09 | -4.66 0.16 2.79 | -1.32 0.28 2.44 | -2.53 2.27 -0.33 | 1.63 -1.19 -0.89 | 0.45 -2.78 0.16 |
| O10 | 0.34 0.60 0.48 | -1.04 0.41 1.36 | 1.21 1.91 -0.18 | -1.11 1.82 1.14 | 2.06 -1.29 -0.21 | -0.71 -2.56 0.46 |
| O11 | -1.50 -0.31 -0.70 | -0.11 -0.37 0.07 | 0.01 -0.34 1.39 | 0.09 0.93 -0.69 | 1.89 -0.23 0.62 | 0.86 -0.59 1.49 |
| O12 | -0.58 0.49 0.41 | 0.44 0.28 -1.11 | 0.39 -0.08 -1.50 | 0.89 -1.52 -0.35 | -1.88 0.55 0.51 | -0.68 0.86 1.26 |
| O13 | 3.89 -0.86 -3.18 | 1.04 0.61 -1.40 | 0.91 0.28 -0.80 | 0.89 -1.14 -0.63 | -0.64 0.98 0.50 | -0.98 1.93 1.86 |
| O14 | 1.98 -0.50 2.29 | 0.52 -1.28 1.01 | 0.85 -0.17 1.59 | 0.33 -0.15 -0.33 | 0.90 0.28 0.91 | -0.02 1.15 0.34 |
| O15 | -1.83 -0.25 0.15 | 0.42 -0.98 -0.20 | -1.48 -0.12 0.21 | -0.33 0.84 -0.13 | 1.71 -1.55 -2.40 | -0.75 -1.55 0.20 |
| O16 | -1.08 -0.16 -0.02 | 0.00 -0.33 0.11 | -1.10 -0.58 0.98 | 1.76 -0.44 -0.17 | -0.87 0.19 -0.16 | -0.31 -0.03 0.02 |
| O17 | -1.79 0.08 0.89 | -1.13 -1.97 0.74 | 0.15 -0.55 0.93 | -0.89 0.39 -0.74 | -0.77 0.41 0.91 | -0.37 -0.52 -0.15 |
| O18 | -0.15 -0.36 0.16 | -0.06 0.77 0.30 | -0.50 0.11 0.19 | -0.08 1.19 2.52 | 0.71 -1.17 -2.02 | -0.46 -1.32 -0.62 |
| O19 | 0.37 -0.26 -0.46 | -0.18 -0.80 -0.44 | 1.09 -0.06 0.10 | 0.05 -0.11 -0.76 | 0.87 0.39 -0.20 | -0.71 0.57 -0.38 |
| O20 | 3.52 -1.15 1.62 | 0.63 -0.05 0.02 | 0.90 -0.26 0.46 | 0.83 -0.87 0.48 | -0.58 0.46 0.42 | -0.06 2.09 0.37 |
| O21 | 0.46 -0.02 -0.21 | 1.10 1.55 0.59 | -1.01 0.44 -0.93 | -0.06 0.19 0.35 | -0.84 0.17 0.01 | 1.63 1.25 -0.88 |
| Mg1 | -0.87 -0.37 0.06 | 0.90 -0.47 0.66 | -0.21 -0.16 0.16 | -0.11 0.64 0.98 | 0.25 -0.09 -0.02 | 0.35 0.54 -0.40 |
| Hg1 | 0.75 0.99 -2.17 | 0.06 1.21 -1.17 | 0.27 0.49 -1.82 | 1.63 -0.98 1.10 | -2.45 0.59 -0.28 | -0.40 -0.11 0.87 |
| Hg2 | -0.24 -0.01 -0.39 | 0.55 0.87 -0.22 | 0.01 -0.07 -2.19 | 0.51 -0.64 0.91 | -0.78 0.32 -0.41 | 1.51 1.10 -0.79 |

They add this to e, in C/m²:

```
-0.252   0.258   0.089   0.294  -0.032   0.170
 0.241   0.075  -0.004  -0.105   0.217   0.247
-0.092  -0.114  -0.435   0.166   0.033   0.218
```

So the whole tensor is:

```
-0.116   0.106   0.087   0.121  -0.047   0.036
 0.042   0.162   0.095  -0.099   0.076   0.105
-0.181  -0.123  -0.345   0.241   0.022   0.049
```

Its largest entry has a size of 0.34 ± 0.01 C/m². Worked out again, it changes by 0.008 with every frequency raised by 0.19%, as the tests moved the first frozen mode, with its noise added in quadrature. With the field's response in HSE06 instead it is 0.34 C/m², which the error bar leaves out.

The same shifts lower the elastic constants by ΛᵀΦ⁻¹Λ/V, from a mean of 328.0 GPa for C₁₁, C₂₂ and C₃₃ with the atoms held to 108.6. At zero field, in GPa, they are:

```
110.5   46.8   48.7   19.7   31.5    2.9
 46.8  151.9   39.6   14.9    1.9   -8.4
 48.7   39.6   63.2   16.1   22.3    6.4
 19.7   14.9   16.1   26.2   16.5    7.0
 31.5    1.9   22.3   16.5   42.6   16.1
  2.9   -8.4    6.4    7.0   16.1   44.6
```

The response to a stress is d = e C⁻¹, in pC/N:

```
-2.51   0.22   2.61   6.76  -3.55   0.85
-0.67   1.79   1.43  -8.13   3.66   2.49
-0.28   0.17  -9.06  15.13  -0.49   0.25
```

Over all directions, the largest longitudinal coefficient, the charge on two faces for a force across them, is 14.1 ± 0.8 pC/N, along (-0.07, 0.50, -0.86). Worked out again, it changes by 0.76 with every frequency raised by 0.19%, as the tests moved the first frozen mode, with its noise added in quadrature. With the field's response in HSE06 instead it is 14.0 pC/N, which the error bar leaves out. The strained cells' mesh, cutoff and step weren't tested, and aren't in these error bars. In Kelvin's form, which doubles the shear constants, the lowest eigenvalue of the elastic constants is 28.5 GPa.

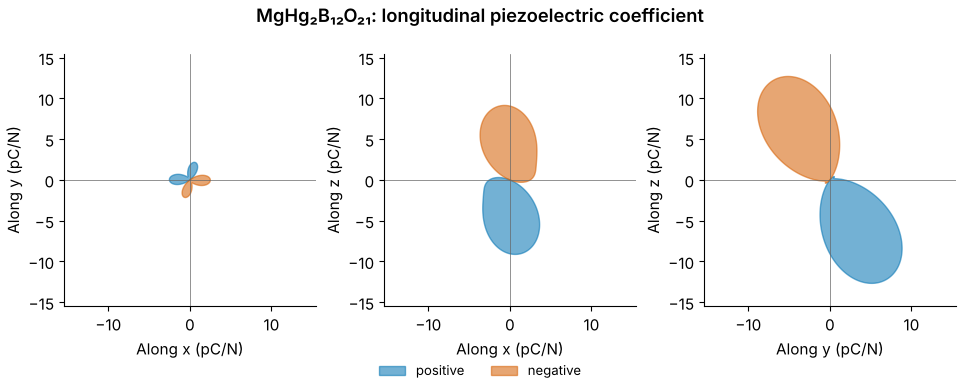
The longitudinal piezoelectric coefficient of polymorph F1 of MgHg2B12O21 in the three Cartesian planes. The distance from the centre is its size along that direction, and the colour its sign. A plane that looks empty has almost none.

## Polarisation

The point group 1 is polar. A polarisation has a meaning only against a non-polar reference, and the nearest centrosymmetric arrangement that was found in this cell needs an atom to move by 1.36 Å, so none is given.

## Second harmonics

Third-order perturbation theory in r²SCAN gives the electrons' static second-order susceptibility, half of which is the second-harmonic tensor. In pm/V, with the harmonic's polarisation as rows and the pump's pairs xx, yy, zz, yz, xz and xy as columns, it returned the susceptibility:

```
 0.5660   2.9183   0.7259   3.4440  -0.4775   2.6195
 2.6195  -2.8458  -4.4679  -1.1196   3.4440   2.9183
-0.4775  -1.1196  -0.8148  -4.4679   0.7259   3.4440
```

Halved and averaged over the symmetry, that is:

```
 0.283   1.459   0.363   1.722  -0.239   1.310
 1.310  -1.423  -2.234  -0.560   1.722   1.459
-0.239  -0.560  -0.407  -2.234   0.363   1.722
```

The largest static second-harmonic coefficient is d₂₃ = -2.2339 ± 0.0004 pm/V, and the root mean square for a powder is 2.54. That error bar is the program's own estimate, and leaves out the cutoff and the relaxation's tolerance, which can matter more. These are the limits at long wavelength. The indices' dispersion, which decides whether the phases can be matched, isn't included.

The error bars are numerical, and rounded up. They leave out the functional's own error, which is usually the larger, and all effects of temperature.

These are this log's own runs. The modes and the unstrained crystal's tensors are from those of the earlier logs, whose wall times name their builds.

```
Our DFT code, r²SCAN+rVV10, the stress and forces of a strained cell: 36 atoms (P1 at rest), 5×4×4 k-points, 500 eV, 11 s (median of 12 runs) on one NVIDIA H100 GPU
```

## Limits

All values are at 0 K, for a single domain.
